# Powder patterns and thermal motion: Na5SbO, polymorph S1

DFT here is VASP in r²SCAN+rVV10.

The nominal charges in Na5SbO are Na +1, Sb -3 and O -2.

The phonons here are calculated in the learned interatomic potential that was used for the structure search.

A powder pattern is how a laboratory would recognise the phase. The lines' places follow from the cell by Bragg's law, λ = 2d sin θ, and their strengths from the structure factor F = Σ f·exp(−2π² g·U·g)·exp(2πi g·r), summed over the atoms. Here g is the reciprocal vector of length 1/d, r an atom's place, U its tensor of mean square displacements, and f its scattering strength. For X-rays f starts at the atomic number and falls with sin θ/λ, and for neutrons it's a fixed length, which doesn't grow with the atomic number. Both come from standard tables for neutral, natural atoms. The wavelength is set to λ = 1.5406 Å (copper Kα₁) throughout.

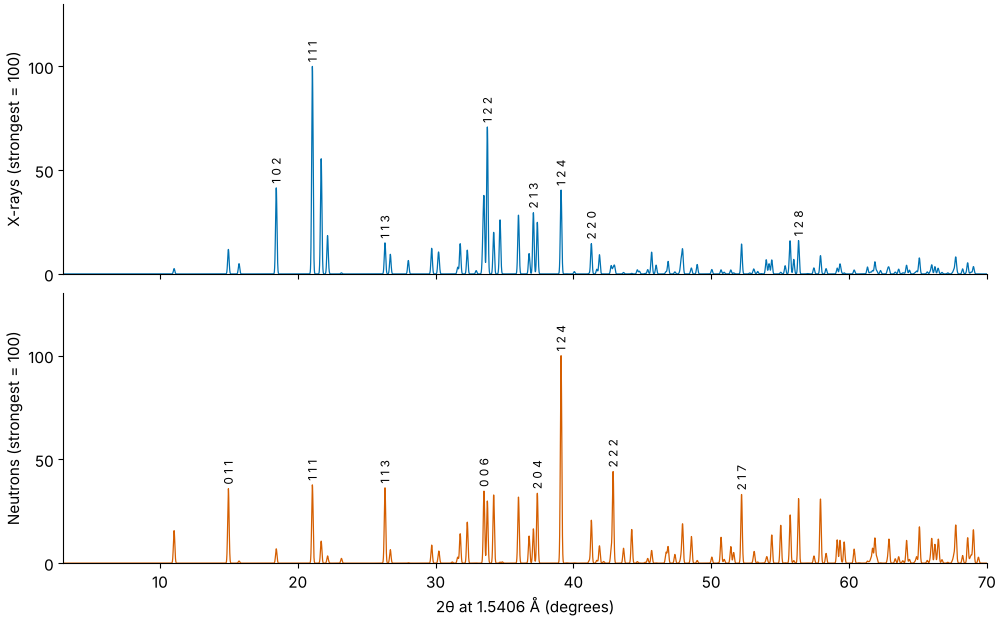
The calculated powder pattern of S1, for X-rays (top) and neutrons (bottom). Lines are given a full width of 0.12°, and some strong peaks are labelled, in the conventional cell of S1, by the reflection that adds the most at their top.

## Polymorph S1

DFT's static cell, in Pnma, has a = 5.921, b = 6.313 and c = 15.894 Å, with α = 90.0°, β = 90.0° and γ = 90.0°. The thermal strain comes from the learned potential's phonons in twelve strained cells. To first order it is the elastic compliance times Σ E·γ/V, where E is a mode's energy with its zero-point part, γ its Grüneisen tensor and V the volume. At 300 K that gives 1.45%, 0.78% and 0.86% along a, b and c. The cell then has a = 6.007, b = 6.363 and c = 16.030 Å, with α = 90.0°, β = 90.0° and γ = 90.0°, which is 3.1% larger in volume. The fractional coordinates are left as DFT's.

### Thermal motion

An atom of mass m has U = Σ E·e·e*/(m·ω²), averaged over the mesh's wave vectors and summed over the branches, where E is a mode's energy with its zero-point part and e the atom's part of its eigenvector. These come from the learned potential's harmonic phonons, on a mesh of 12×12×4. A finite mesh misses a little of the longest waves' motion. At 300 K the distinct sites have the following, in Å², with B = 8π²U for the mean.

| Element and Wyckoff letter | x | y | z | Least U | Middle | Greatest | Mean U | B |
| --- | --- | --- | --- | --- | --- | --- | --- | --- |
| O c | 0.2447 | 0.2500 | 0.6804 | 0.0113 | 0.0119 | 0.0132 | 0.0121 | 0.96 |
| Na d | 0.0166 | 0.4733 | 0.7558 | 0.0141 | 0.0174 | 0.0233 | 0.0183 | 1.44 |
| Na d | 0.1894 | 0.9932 | 0.0773 | 0.0140 | 0.0213 | 0.0430 | 0.0261 | 2.06 |
| Na c | 0.4068 | 0.2500 | 0.9065 | 0.0189 | 0.0226 | 0.0414 | 0.0276 | 2.18 |
| Sb c | 0.2148 | 0.2500 | 0.4009 | 0.0112 | 0.0121 | 0.0146 | 0.0127 | 1.00 |

| T (K) | Mean U of O | Mean U of Na | Mean U of Sb |
| --- | --- | --- | --- |
| 0 | 0.0041 | 0.0054 | 0.0019 |
| 100 | 0.0057 | 0.0092 | 0.0045 |
| 200 | 0.0087 | 0.0160 | 0.0085 |
| 300 | 0.0121 | 0.0233 | 0.0127 |
| 400 | 0.0157 | 0.0307 | 0.0168 |
| 600 | 0.0230 | 0.0457 | 0.0251 |
| 900 | 0.0342 | 0.0682 | 0.0377 |

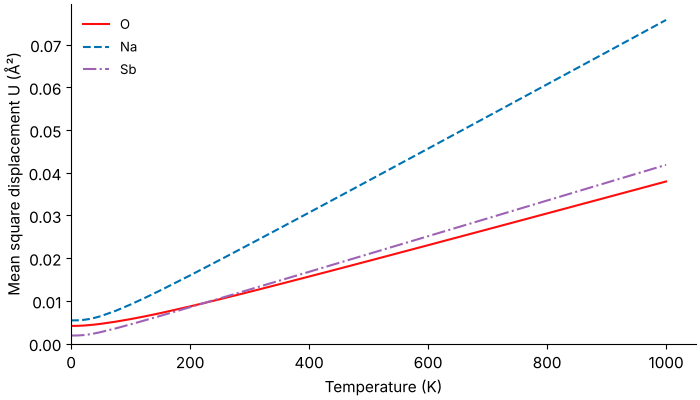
The harmonic mean square displacement along one direction in S1, averaged over directions and over each element's atoms. What remains at 0 K is zero-point motion.

### The strongest X-ray line, worked through

For 1 1 1, d = 4.2144 Å, so 2θ = 21.06° and sin θ/λ = 0.1186 per Å. Each element's sum is over its atoms in the calculated cell of 28, and holds their phases and thermal factors.

| Element | f (electrons) | Sum, real part | Imaginary part |
| --- | --- | --- | --- |
| O | 6.97 | 1.671 | 0.000 |
| Na | 9.47 | −1.537 | 0.000 |
| Sb | 46.07 | 3.125 | 0.000 |

Adding f times each sum gives |F| = 141.1 electrons. The line's strength is |F|² times the number of equivalent reflections, 8, times the Lorentz and polarisation factor (1 + cos²2θ)/(sin²θ·cos θ) = 57.0. Neutrons have the same form without the factor 1 + cos²2θ.

### Lines

From 2θ = 3.1° to 70°, 117 distinct reflections reach 1% of the strongest for X-rays or for neutrons. Reflections that overlap are listed apart.

| h k l | d (Å) | 2θ (°) | Equivalents | X-ray F (electrons) | X-ray strength (strongest = 100) | Neutron F (fm) | Neutron strength (strongest = 100) |
| --- | --- | --- | --- | --- | --- | --- | --- |
| 0 0 2 | 8.0150 | 11.03 | 2 | 23.4 | 2.6 | 14.7 | 15.7 |
| 0 1 1 | 5.9137 | 14.97 | 4 | 48.3 | 11.8 | 21.2 | 35.8 |
| 1 0 1 | 5.6254 | 15.74 | 4 | 32.9 | 5.0 | 3.8 | 1.0 |
| 1 0 2 | 4.8071 | 18.44 | 4 | 112.1 | 41.5 | 11.4 | 6.9 |
| 1 1 1 | 4.2144 | 21.06 | 8 | 141.1 | 100.0 | 21.5 | 37.7 |
| 0 1 3 | 4.0918 | 21.70 | 4 | 153.4 | 55.5 | 16.6 | 10.6 |
| 0 0 4 | 4.0075 | 22.16 | 2 | 127.5 | 18.4 | 13.6 | 3.4 |
| 1 1 2 | 3.8354 | 23.17 | 8 | 11.3 | 0.5 | 5.8 | 2.3 |
| 1 1 3 | 3.3819 | 26.33 | 8 | 69.0 | 15.0 | 26.2 | 36.3 |
| 1 0 4 | 3.3338 | 26.72 | 4 | 78.7 | 9.5 | 15.9 | 6.5 |
| 0 2 0 | 3.1813 | 28.03 | 2 | 96.8 | 6.5 | 4.4 | 0.2 |
| 2 0 0 | 3.0037 | 29.72 | 2 | 142.5 | 12.4 | 28.8 | 8.7 |
| 0 2 2 | 2.9569 | 30.20 | 4 | 77.0 | 7.0 | 8.6 | 1.5 |
| 2 0 1 | 2.9523 | 30.25 | 4 | 63.6 | 4.7 | 13.9 | 3.9 |
| 1 0 5 | 2.8284 | 31.61 | 4 | 55.0 | 3.2 | 12.4 | 2.9 |
| 2 0 2 | 2.8127 | 31.79 | 4 | 117.6 | 14.6 | 27.6 | 14.1 |
| 1 2 1 | 2.7691 | 32.30 | 8 | 75.1 | 11.5 | 23.4 | 19.7 |
| 2 1 0 | 2.7162 | 32.95 | 4 | 40.5 | 1.6 | 2.1 | 0.1 |
| 2 1 1 | 2.6781 | 33.43 | 8 | 81.2 | 12.5 | 1.8 | 0.1 |
| 0 0 6 | 2.6717 | 33.51 | 2 | 268.8 | 33.9 | 64.2 | 34.6 |
| 1 2 2 | 2.6529 | 33.76 | 8 | 195.7 | 70.8 | 30.1 | 29.9 |
| 2 0 3 | 2.6184 | 34.22 | 4 | 149.4 | 20.0 | 45.1 | 32.8 |
| 1 1 5 | 2.5846 | 34.68 | 8 | 122.2 | 26.0 | 3.9 | 0.5 |
| 0 2 4 | 2.4916 | 36.02 | 4 | 186.8 | 28.0 | 46.1 | 31.3 |
| 1 0 6 | 2.4411 | 36.79 | 4 | 113.2 | 9.8 | 30.4 | 13.0 |
| 2 1 3 | 2.4213 | 37.10 | 8 | 140.0 | 29.5 | 24.3 | 16.5 |
| 2 0 4 | 2.4035 | 37.38 | 4 | 183.3 | 24.9 | 49.5 | 33.6 |
| 1 2 4 | 2.3015 | 39.11 | 8 | 173.8 | 40.4 | 62.9 | 100.0 |
| 2 1 4 | 2.2484 | 40.07 | 8 | 29.8 | 1.1 | 2.3 | 0.1 |
| 2 0 5 | 2.1920 | 41.15 | 4 | 21.6 | 0.3 | 9.8 | 1.1 |
| 2 2 0 | 2.1840 | 41.30 | 4 | 156.9 | 14.6 | 42.4 | 20.6 |
| 2 2 1 | 2.1640 | 41.70 | 8 | 44.1 | 2.3 | 7.8 | 1.4 |
| 0 1 7 | 2.1547 | 41.89 | 4 | 127.0 | 9.3 | 27.3 | 8.3 |
| 1 2 5 | 2.1138 | 42.74 | 8 | 60.3 | 4.0 | 17.3 | 6.4 |
| 2 2 2 | 2.1072 | 42.88 | 8 | 49.9 | 2.7 | 45.2 | 43.9 |
| 0 3 1 | 2.1025 | 42.98 | 4 | 84.0 | 3.8 | 0.6 | 0.0 |
| 2 1 5 | 2.0724 | 43.64 | 8 | 26.0 | 0.7 | 18.5 | 7.2 |
| 0 2 6 | 2.0459 | 44.24 | 4 | 23.2 | 0.3 | 39.9 | 16.2 |
| 1 1 7 | 2.0282 | 44.64 | 8 | 44.5 | 2.0 | 6.1 | 0.7 |
| 2 2 3 | 2.0217 | 44.79 | 8 | 36.2 | 1.3 | 1.9 | 0.1 |
| 2 0 6 | 1.9963 | 45.40 | 4 | 66.1 | 2.1 | 15.2 | 2.3 |
| 1 3 1 | 1.9845 | 45.68 | 8 | 103.8 | 10.2 | 17.6 | 6.0 |
| 0 3 3 | 1.9712 | 46.00 | 4 | 95.5 | 4.2 | 3.7 | 0.1 |
| 3 0 2 | 1.9428 | 46.72 | 4 | 48.2 | 1.0 | 21.8 | 4.4 |
| 1 3 2 | 1.9404 | 46.78 | 8 | 3.1 | 0.0 | 8.7 | 1.4 |
| 1 2 6 | 1.9367 | 46.87 | 8 | 82.3 | 6.0 | 20.5 | 7.7 |
| 2 2 4 | 1.9177 | 47.37 | 8 | 33.7 | 1.0 | 15.2 | 4.2 |
| 1 0 8 | 1.9008 | 47.81 | 4 | 119.8 | 6.1 | 18.5 | 3.0 |
| 3 1 1 | 1.8967 | 47.92 | 8 | 116.4 | 11.5 | 32.4 | 18.7 |
| 3 0 3 | 1.8751 | 48.51 | 4 | 38.7 | 0.6 | 11.9 | 1.2 |
| 1 3 3 | 1.8730 | 48.57 | 8 | 55.3 | 2.5 | 26.5 | 12.2 |
| 3 1 2 | 1.8581 | 48.98 | 8 | 75.1 | 4.5 | 8.7 | 1.3 |
| 2 0 7 | 1.8211 | 50.05 | 4 | 72.4 | 2.0 | 18.1 | 2.7 |
| 3 1 3 | 1.7986 | 50.72 | 8 | 51.5 | 2.0 | 27.8 | 12.4 |
| 3 0 4 | 1.7913 | 50.94 | 4 | 47.6 | 0.8 | 14.5 | 1.7 |
| 1 2 7 | 1.7755 | 51.42 | 8 | 51.5 | 1.9 | 22.5 | 7.9 |
| 0 3 5 | 1.7688 | 51.63 | 4 | 37.9 | 0.5 | 25.6 | 5.1 |
| 2 1 7 | 1.7508 | 52.20 | 8 | 143.7 | 14.4 | 46.4 | 33.1 |
| 3 1 4 | 1.7243 | 53.07 | 8 | 52.1 | 1.8 | 10.4 | 1.6 |
| 2 3 1 | 1.7225 | 53.13 | 8 | 38.0 | 1.0 | 17.8 | 4.7 |
| 0 1 9 | 1.7152 | 53.37 | 4 | 59.7 | 1.2 | 8.7 | 0.6 |
| 1 3 5 | 1.6968 | 54.00 | 8 | 99.9 | 6.5 | 5.9 | 0.5 |
| 0 2 8 | 1.6955 | 54.04 | 4 | 11.4 | 0.0 | 19.3 | 2.7 |
| 2 2 6 | 1.6909 | 54.20 | 8 | 87.3 | 4.9 | 1.9 | 0.1 |
| 3 2 1 | 1.6853 | 54.40 | 8 | 103.0 | 6.7 | 30.7 | 13.6 |
| 2 0 8 | 1.6669 | 55.05 | 4 | 51.0 | 0.8 | 50.8 | 18.2 |
| 3 2 2 | 1.6580 | 55.37 | 8 | 80.5 | 4.0 | 3.2 | 0.1 |
| 1 1 9 | 1.6493 | 55.69 | 8 | 78.4 | 3.7 | 4.5 | 0.3 |
| 2 3 3 | 1.6480 | 55.73 | 8 | 148.8 | 13.3 | 40.8 | 23.0 |
| 3 1 5 | 1.6409 | 55.99 | 8 | 108.6 | 7.0 | 9.4 | 1.2 |
| 1 2 8 | 1.6317 | 56.34 | 8 | 165.6 | 16.1 | 47.8 | 31.0 |
| 0 0 10 | 1.6030 | 57.44 | 2 | 114.4 | 1.8 | 18.0 | 1.1 |
| 3 0 6 | 1.6024 | 57.47 | 4 | 62.1 | 1.1 | 19.0 | 2.4 |
| 0 4 0 | 1.5906 | 57.93 | 2 | 243.7 | 8.2 | 97.2 | 30.8 |
| 2 2 7 | 1.5805 | 58.34 | 8 | 68.7 | 2.6 | 19.1 | 4.7 |
| 3 2 4 | 1.5609 | 59.14 | 8 | 71.1 | 2.7 | 29.2 | 10.8 |
| 0 3 7 | 1.5560 | 59.34 | 4 | 134.0 | 4.7 | 41.6 | 10.9 |
| 1 0 10 | 1.5488 | 59.65 | 4 | 45.2 | 0.5 | 40.5 | 10.2 |
| 2 0 9 | 1.5320 | 60.37 | 4 | 83.6 | 1.8 | 33.0 | 6.7 |
| 1 4 2 | 1.5101 | 61.34 | 8 | 82.9 | 3.3 | 9.0 | 1.0 |
| 1 2 9 | 1.5046 | 61.59 | 8 | 36.1 | 0.6 | 11.8 | 1.7 |
| 4 0 0 | 1.5019 | 61.71 | 2 | 116.6 | 1.6 | 48.9 | 7.1 |
| 3 2 5 | 1.4983 | 61.88 | 8 | 110.6 | 5.8 | 31.9 | 12.0 |
| 4 0 1 | 1.4953 | 62.01 | 4 | 79.5 | 1.5 | 22.0 | 2.9 |
| 2 1 9 | 1.4895 | 62.29 | 8 | 59.4 | 1.7 | 3.2 | 0.1 |
| 0 4 4 | 1.4784 | 62.80 | 4 | 94.6 | 2.1 | 17.4 | 1.7 |
| 2 2 8 | 1.4765 | 62.89 | 8 | 77.0 | 2.7 | 20.0 | 4.6 |
| 4 0 2 | 1.4762 | 62.91 | 4 | 28.2 | 0.2 | 34.4 | 6.8 |
| 3 1 7 | 1.4668 | 63.36 | 8 | 44.7 | 0.9 | 13.6 | 2.1 |
| 4 1 0 | 1.4617 | 63.60 | 4 | 101.6 | 2.3 | 23.4 | 3.1 |
| 4 1 1 | 1.4557 | 63.90 | 8 | 33.8 | 0.5 | 10.1 | 1.1 |
| 3 3 1 | 1.4500 | 64.18 | 8 | 97.8 | 4.2 | 31.3 | 10.9 |
| 4 0 3 | 1.4458 | 64.39 | 4 | 91.3 | 1.8 | 18.0 | 1.8 |
| 1 4 4 | 1.4356 | 64.90 | 8 | 56.1 | 1.3 | 16.7 | 3.1 |
| 3 3 2 | 1.4326 | 65.06 | 8 | 60.5 | 1.6 | 6.0 | 0.4 |
| 0 2 10 | 1.4315 | 65.11 | 4 | 168.3 | 6.0 | 54.1 | 16.0 |
| 3 2 6 | 1.4311 | 65.13 | 8 | 44.5 | 0.8 | 11.1 | 1.4 |
| 0 1 11 | 1.4205 | 65.68 | 4 | 68.6 | 1.0 | 15.5 | 1.3 |
| 1 0 11 | 1.4162 | 65.90 | 4 | 43.5 | 0.4 | 17.1 | 1.6 |
| 2 0 10 | 1.4142 | 66.01 | 4 | 144.5 | 4.3 | 45.9 | 11.3 |
| 4 1 3 | 1.4099 | 66.23 | 8 | 92.6 | 3.5 | 29.1 | 9.0 |
| 4 0 4 | 1.4063 | 66.42 | 4 | 13.7 | 0.0 | 14.0 | 1.0 |
| 2 4 0 | 1.4057 | 66.46 | 4 | 105.6 | 2.3 | 31.5 | 5.3 |
| 3 3 3 | 1.4048 | 66.51 | 8 | 40.8 | 0.7 | 25.8 | 7.1 |
| 2 4 1 | 1.4003 | 66.75 | 8 | 43.0 | 0.7 | 12.6 | 1.7 |
| 1 4 5 | 1.3864 | 67.50 | 8 | 35.0 | 0.5 | 9.8 | 1.0 |
| 2 4 2 | 1.3846 | 67.61 | 8 | 67.9 | 1.8 | 18.1 | 3.4 |
| 3 1 8 | 1.3826 | 67.72 | 8 | 63.2 | 1.6 | 9.6 | 0.9 |
| 1 1 11 | 1.3824 | 67.73 | 8 | 97.5 | 3.7 | 31.3 | 10.2 |
| 2 3 7 | 1.3816 | 67.77 | 8 | 95.3 | 3.5 | 28.9 | 8.6 |
| 4 1 4 | 1.3732 | 68.24 | 8 | 79.6 | 2.4 | 18.9 | 3.7 |
| 0 4 6 | 1.3667 | 68.61 | 4 | 167.2 | 5.3 | 49.0 | 12.2 |
| 0 3 9 | 1.3639 | 68.77 | 4 | 35.4 | 0.2 | 19.2 | 1.9 |
| 3 2 7 | 1.3622 | 68.87 | 8 | 47.5 | 0.9 | 18.6 | 3.5 |
| 4 0 5 | 1.3600 | 69.00 | 4 | 37.5 | 0.3 | 22.9 | 2.7 |
| 2 4 3 | 1.3594 | 69.03 | 8 | 93.1 | 3.3 | 37.0 | 13.8 |
| 4 2 1 | 1.3533 | 69.39 | 8 | 11.0 | 0.0 | 16.9 | 2.9 |

## Limits

As a test, six supercells were drawn from the harmonic phonons' own distribution of displacements, with zero-point motion. This is the rms force that the harmonic constants miss in them, as a share of the whole, at the first of 100, 300 and 600 K where it passes 40%. A large share need not shift an element's mean frequency much.

| T (K) | All atoms of S1 | O | Na | Sb |
| --- | --- | --- | --- | --- |
| 600 | 47% | 51% | 46% | 42% |

Texture, absorption, anomalous scattering and diffuse scattering are left out. In S1 47% of the rms force at 600 K isn't harmonic, so its values at that temperature and above are rough. No separate long-range electric term is added to the phonons, so the splitting of longitudinal from transverse optical modes is missing at Γ and rough near it.
